# Inelastic neutron scattering: SrSn3PbTe9, polymorph F1

The nominal charges in SrSn3PbTe9 are Sr +2, Sn +4, Pb +4 and Te -2.

The phonons here are calculated in the learned interatomic potential that was used for the structure search.

A neutron that creates a phonon loses that phonon's energy, so the scattering at each momentum transfer Q maps the spectrum. For one mode of angular frequency ω and eigenvector e, the strength is |Σ b·exp(−Q·U·Q/2)·(Q·e)/√m|²·(n + 1)·ħ/(2ω). Σ runs over the primitive cell's N atoms, b is the natural element's coherent scattering length in pymatgen's table, U the atom's mean square displacement, m its mass and n the mode's occupation. The dynamical matrix is taken at Q with the atoms' positions in its phases, so e already holds the phase factor through which the atoms interfere. S(Q, E) is the sum of the strengths in an energy bin, averaged over the directions of Q, and divided by N and by the bin's width. Modes under 0.1 THz are left out.

Polymorph F1's values are those of ordering S7 (P1, 42 atoms) alone. It stands for 100% of the weight at 300 K, which is its own and that of any other orderings that weren't calculated and are assigned to it. It is periodic, so disorder among the sites isn't included.

## Polymorph F1

The phonons are the learned potential's, from a supercell of 1260 atoms. In each of 40 shells of Q, 0.25 1/Å thick, 100 vectors were drawn at random. The table gives S(Q, E) in thousandths of fm² per meV and atom, averaged over ranges of Q in 1/Å. Empty rows are skipped. Below the optical modes the scattering comes from few of the vectors, and is the least sure. Warming fills the low modes, but its thermal factor also weakens every one-phonon line, so the warm spectrum can lie under the cold one at high energies.

| Energy (meV) | 20 K, Q 0 to 2 | 20 K, Q 2 to 4 | 20 K, Q 4 to 6 | 20 K, Q 6 to 8 | 20 K, Q 8 to 10 | 300 K, Q 2 to 10 |
| --- | --- | --- | --- | --- | --- | --- |
| 0.0 to 0.5 | 0.1 | 0.2 | 0.7 | 0.2 | 6.5 | 9.8 |
| 0.5 to 1.0 | 0.2 | 4.1 | 35.6 | 108.2 | 94.4 | 314.5 |
| 1.0 to 1.5 | 0.3 | 18.8 | 55.9 | 103.9 | 161.9 | 417.5 |
| 1.5 to 2.1 | 0.8 | 20.6 | 70.7 | 137.7 | 251.1 | 447.8 |
| 2.1 to 2.6 | 5.3 | 57.9 | 151.6 | 258.2 | 536.8 | 648.4 |
| 2.6 to 3.1 | 6.6 | 71.4 | 200.2 | 357.0 | 599.2 | 715.0 |
| 3.1 to 3.6 | 4.8 | 47.3 | 135.2 | 233.3 | 391.6 | 490.1 |
| 3.6 to 4.1 | 5.5 | 61.5 | 162.2 | 271.7 | 431.4 | 585.7 |
| 4.1 to 4.6 | 6.5 | 75.0 | 212.6 | 365.7 | 546.2 | 731.5 |
| 4.6 to 5.1 | 7.3 | 80.3 | 232.8 | 419.8 | 651.4 | 794.7 |
| 5.1 to 5.7 | 7.9 | 82.5 | 240.5 | 409.5 | 644.5 | 747.7 |
| 5.7 to 6.2 | 7.9 | 82.6 | 218.1 | 389.9 | 591.5 | 676.3 |
| 6.2 to 6.7 | 8.1 | 71.3 | 195.7 | 365.5 | 551.7 | 585.7 |
| 6.7 to 7.2 | 8.5 | 75.0 | 191.3 | 344.5 | 563.2 | 544.9 |
| 7.2 to 7.7 | 6.9 | 56.7 | 149.2 | 263.3 | 446.0 | 404.1 |
| 7.7 to 8.2 | 7.2 | 52.5 | 138.0 | 246.3 | 377.7 | 346.5 |
| 8.2 to 8.7 | 7.5 | 51.8 | 138.0 | 234.4 | 363.9 | 320.7 |
| 8.7 to 9.3 | 8.1 | 49.7 | 133.2 | 242.7 | 377.8 | 312.3 |
| 9.3 to 9.8 | 6.4 | 42.7 | 104.9 | 201.6 | 311.3 | 250.1 |
| 9.8 to 10.3 | 6.5 | 39.2 | 103.7 | 191.4 | 293.5 | 231.8 |
| 10.3 to 10.8 | 6.1 | 39.5 | 104.9 | 193.3 | 290.0 | 225.3 |
| 10.8 to 11.3 | 7.7 | 43.6 | 117.0 | 226.1 | 316.6 | 243.5 |
| 11.3 to 11.8 | 8.0 | 48.7 | 128.4 | 244.6 | 355.1 | 257.8 |
| 11.8 to 12.3 | 8.8 | 52.4 | 138.2 | 255.5 | 385.3 | 268.3 |
| 12.3 to 12.9 | 6.2 | 38.0 | 99.8 | 194.8 | 279.1 | 189.5 |
| 12.9 to 13.4 | 4.2 | 25.4 | 68.2 | 122.9 | 179.6 | 116.8 |
| 13.4 to 13.9 | 4.5 | 25.5 | 63.7 | 117.5 | 180.7 | 109.6 |
| 13.9 to 14.4 | 4.1 | 23.1 | 58.4 | 107.6 | 166.5 | 98.2 |
| 14.4 to 14.9 | 3.2 | 17.5 | 42.0 | 92.0 | 135.7 | 75.6 |
| 14.9 to 15.4 | 2.8 | 14.9 | 35.4 | 67.2 | 103.4 | 57.4 |
| 15.4 to 15.9 | 1.7 | 10.8 | 25.9 | 52.2 | 69.4 | 42.1 |
| 15.9 to 16.5 | 2.0 | 9.7 | 26.1 | 45.2 | 71.4 | 41.1 |
| 16.5 to 17.0 | 1.7 | 10.1 | 24.9 | 46.7 | 78.2 | 41.6 |
| 17.0 to 17.5 | 1.7 | 11.1 | 28.4 | 56.4 | 77.8 | 43.6 |
| 17.5 to 18.0 | 2.6 | 14.2 | 36.0 | 70.0 | 101.2 | 53.4 |
| 18.0 to 18.5 | 2.3 | 14.1 | 30.6 | 58.3 | 93.0 | 49.4 |
| 18.5 to 19.0 | 2.7 | 14.6 | 35.6 | 67.9 | 110.3 | 57.3 |
| 19.0 to 19.5 | 1.9 | 11.7 | 27.8 | 53.0 | 77.3 | 42.8 |
| 19.5 to 20.1 | 0.4 | 2.5 | 5.3 | 10.0 | 17.9 | 8.5 |

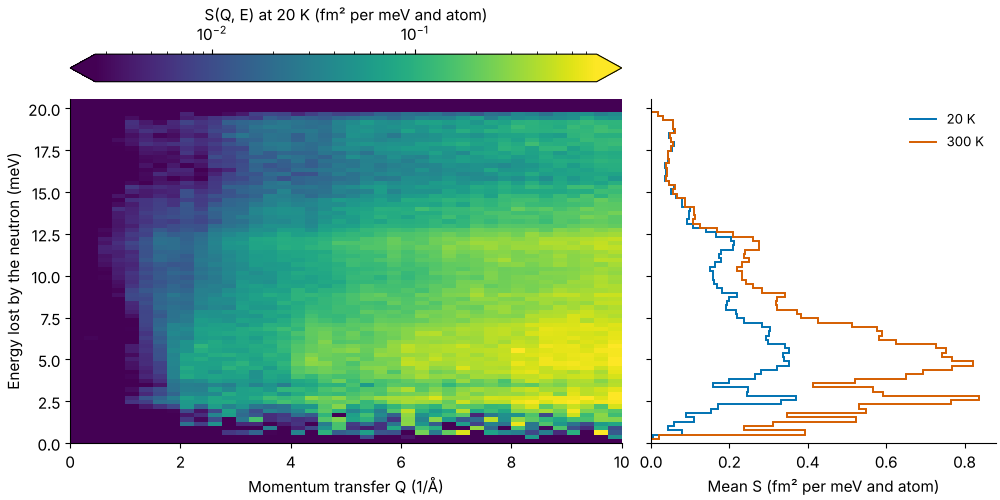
The coherent one-phonon scattering by a powder of F1 at 20 K (left, on a logarithmic scale), and its mean over Q from 2 to 10 1/Å at two temperatures (right). The speckle comes from sampling 100 vectors in each shell of Q.

These are the peaks of the mean spectrum at 20 K. A peak is a bin, 0.26 meV wide, that stands over three combined standard errors above the dip between it and any higher one. The search starts after the first bin that lies wholly above 0.1 THz, and at most the ten highest are listed.

| Energy (meV) | THz | S (fm² per meV and atom) | Standard error of S over ten batches of directions |
| --- | --- | --- | --- |
| 2.7 | 0.65 | 0.3699 | ±0.0104 |
| 4.8 | 1.15 | 0.3527 | ±0.0105 |
| 8.9 | 2.14 | 0.2205 | ±0.0064 |
| 12.0 | 2.89 | 0.2125 | ±0.0050 |
| 15.3 | 3.70 | 0.0587 | ±0.0015 |
| 17.9 | 4.32 | 0.0581 | ±0.0018 |
| 18.6 | 4.51 | 0.0593 | ±0.0022 |

## Limits

As a test, six supercells were drawn from the harmonic phonons' own distribution of displacements, with zero-point motion. This is the rms force that the harmonic constants miss in them, as a share of the whole, at the first of 100, 300 and 600 K where it passes 40%. The test's supercell is smaller than the phonons', and has harmonic constants of its own. A large share need not shift an element's mean frequency much.

| T (K) | All atoms of F1 | Sr | Sn | Te | Pb |
| --- | --- | --- | --- | --- | --- |
| 300 | 40% | 23% | 48% | 37% | 46% |
| 600 | 54% | 36% | 59% | 51% | 69% |

The bars cover the sampling alone. Incoherent scattering, absorption, scattering by several phonons and the modes' widths are left out, as is which Q and E an instrument can reach. With the force constants interpolated between the supercell's own wave vectors, F1 has imaginary modes down to 0.21i THz, which are left out of any sum that meets them. At q = (−1/18, −2/9, 1/9) in the conventional cell's reciprocal axes, interpolation gives 0.21i THz, and a supercell that holds that wave vector gives 0.26 THz. So that mode is an artefact of the interpolation. In F1 54% of the rms force at 600 K isn't harmonic, so its values at that temperature and above are rough. For Sn in F1 48% of the rms force isn't harmonic at 300 K, so that element's motion is rough from there. No separate long-range electric term is added to the phonons, so the splitting of longitudinal from transverse optical modes is missing at Γ and rough near it.
